# Growing a film: the amorphous limit and substrates: CsRbAgBrF2, polymorph F1

The nominal charges in CsRbAgBrF2 are Cs +1, Rb +1, Ag +1, Br -1 and F -1.

Five copies of S1, of 96 atoms each, were melted in the learned potential at 1600 K, which is superheated and no melting point, and held there for 8 ps. Each liquid was relaxed as it stood, and also cooled from 1200 to 320 K at 27.5 K/ps and then relaxed.

To melt it, the crystal was expanded and heated in steps. The slowest element's mean square displacement in each step, as the median of the five, and then in each held liquid over its second half:
```
1200 K  1.45 Å²
1600 K  6.42 Å²
in the liquids: 10.8 9.7 8.7 12.5 7.4 Å²
```

Energies in meV/atom at 0 K. Strongest Bragg peak (S1 has 1.00; above 0.5 not counted as a glass). Share of the nominal anions bonded to another one.
```
melt  quench   E - E(S1)  V/V(S1)  Bragg peak  paired anions
   1  at once      +93.6     1.12        0.07           0.00
   2  at once      +88.9     1.09        0.08           0.00
   3  at once      +81.2     1.14        0.11           0.00
   4  at once      +87.2     1.12        0.10           0.00
   5  at once      +74.0     1.09        0.11           0.00
   1  cooled       +70.3     1.09        0.09           0.00
   2  cooled       +68.9     1.11        0.10           0.00
   3  cooled       +67.0     1.11        0.10           0.00
   4  cooled       +64.5     1.11        0.07           0.00
   5  cooled       +70.0     1.10        0.10           0.00
at once: 5 glasses, lowest +74.0, mean +85.0, standard deviation 7.6
cooled: 5 glasses, lowest +64.5, mean +68.1, standard deviation 2.4
```

The samples are small and were cooled in picoseconds, so a real amorphous film would lie lower, and the limit is an upper bound. The standard deviation is between melts, and leaves out the error of the potential. Only lattices were compared, with nothing calculated of the interface or of reactions at it. Matches in large cells often arise by chance.

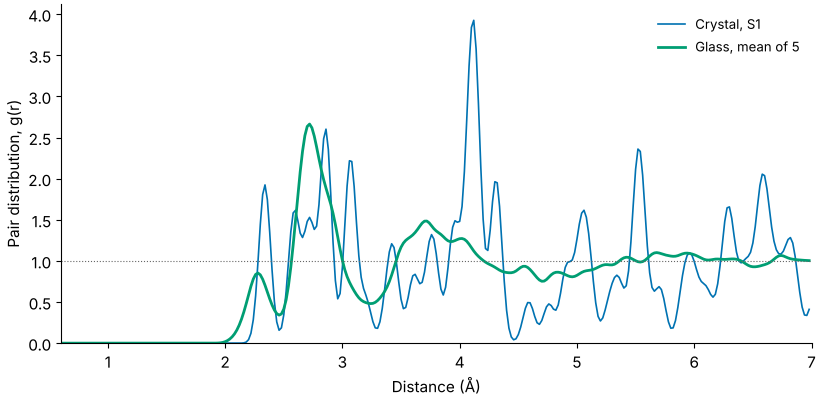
The pair distribution of all atoms in S1 and in the cooled glasses, broadened by 0.05 Å.

Each close polymorph's matches follow. Planes are indexed in the conventional cell on the first line, and a positive strain stretches the film.

```
F1: Pmmn, a b c 4.346 6.578 10.457, angles 90.0 90.0 90.0, from DFT, at this ordering's positions with shared sites taken as one
substrate  face        film plane  cells, film:substrate  area (Å²)  film's strains (%)
BaF2       (1 1 0)     (0 1 1)                       1:2       53.8  +0.31 -0.18
KCl        (0 0 1)     (0 0 1)                       2:3       58.2  +1.36 +0.46
TiO2       (1 1 0)     (0 0 1)                       2:3       57.4  +1.85 -1.47
Cu         (1 1 1)     (0 1 1)                      1:10       54.9  +1.90 +0.34
ZnO        (0 0 0 1)   (1 0 1)                       1:8       72.3  -1.17 -1.76
CaF2       (1 1 1)     (1 0 1)                       1:6       76.1  +1.39 +0.78
substrates that match: 11 of 29, the first 6 shown
```

```
S107: Pma2, a b c 7.768 3.909 9.956, angles 90.0 90.0 90.0, from DFT
substrate  face        film plane  cells, film:substrate  area (Å²)  film's strains (%)
SrTiO3     (0 0 1)     (0 0 1)                       1:2       30.4  +0.33 -0.30
NaCl       (0 0 1)     (0 0 1)                       1:2       30.8  +1.06 +0.43
GaP        (0 0 1)     (0 0 1)                       1:2       29.6  -0.98 -1.60
Si         (0 0 1)     (0 0 1)                       1:2       29.5  -1.07 -1.68
CaF2       (0 0 1)     (0 0 1)                       1:2       29.3  -1.46 -2.08
LiF        (0 0 1)     (0 0 1)                       1:4       31.6  +2.39 +1.75
substrates that match: 13 of 29, the first 6 shown
```

```
S117: P1, a b c 3.916 15.311 23.071, angles 100.3 90.0 90.0, from DFT
substrate  face        film plane  cells, film:substrate  area (Å²)  film's strains (%)
GaP        (0 0 1)     (0 0 1)                       1:4       59.2  +0.48 -1.80
Si         (0 0 1)     (0 0 1)                       1:4       59.1  +0.39 -1.88
CaF2       (0 0 1)     (0 0 1)                       1:4       58.6  -0.01 -2.27
SrTiO3     (0 0 1)     (0 0 1)                       1:4       60.7  +1.81 -0.50
NaCl       (0 0 1)     (0 0 1)                       1:4       61.6  +2.55 +0.23
KTaO3      (1 1 0)     (0 1 0)                       1:4       89.7  +1.67 -2.36
substrates that match: 9 of 29, the first 6 shown
```

```
S164: P1, a b c 7.774 7.840 20.299, angles 89.3 79.3 90.0, from DFT
substrate  face        film plane  cells, film:substrate  area (Å²)  film's strains (%)
NdGaO3     (1 0 1)     (0 0 1)                       1:1       59.6  -0.81 -1.39
GaP        (0 0 1)     (0 0 1)                       1:4       59.2  -1.05 -1.88
Si         (0 0 1)     (0 0 1)                       1:4       59.1  -1.14 -1.97
CaF2       (0 0 1)     (0 0 1)                       1:4       58.6  -1.53 -2.36
SrTiO3     (0 0 1)     (0 0 1)                       1:4       60.7  +0.26 -0.58
NaCl       (0 0 1)     (0 0 1)                       1:4       61.6  +0.99 +0.14
substrates that match: 11 of 29, the first 6 shown
```

```
S169: P1, a b c 7.785 7.856 20.280, angles 100.9 90.2 90.0, from DFT
substrate  face        film plane  cells, film:substrate  area (Å²)  film's strains (%)
NdGaO3     (1 0 1)     (0 0 1)                       1:1       59.6  -0.95 -1.59
GaP        (0 0 1)     (0 0 1)                       1:4       59.2  -1.19 -2.08
Si         (0 0 1)     (0 0 1)                       1:4       59.1  -1.28 -2.17
CaF2       (0 0 1)     (0 0 1)                       1:4       58.6  -1.67 -2.56
SrTiO3     (0 0 1)     (0 0 1)                       1:4       60.7  +0.12 -0.79
NaCl       (0 0 1)     (0 0 1)                       1:4       61.6  +0.84 -0.07
substrates that match: 11 of 29, the first 6 shown
```

```
S132: P1, a b c 3.945 7.793 20.006, angles 94.9 90.1 90.0, from DFT
substrate  face        film plane  cells, film:substrate  area (Å²)  film's strains (%)
NaCl       (0 0 1)     (0 0 1)                       1:2       30.8  +0.73 -0.50
SrTiO3     (0 0 1)     (0 0 1)                       1:2       30.4  +0.01 -1.22
LiF        (0 0 1)     (0 0 1)                       1:4       31.6  +2.06 +0.81
KTaO3      (0 0 1)     (0 0 1)                       1:2       31.7  +2.19 +0.93
GaP        (0 0 1)     (0 0 1)                       1:2       29.6  -1.30 -2.51
GaAs       (0 0 1)     (0 0 1)                       1:2       31.9  +2.52 +1.26
substrates that match: 11 of 29, the first 6 shown
```

```
S174: Pmn2_1, a b c 4.066 10.202 7.295, angles 90.0 90.0 90.0, from DFT
substrate  face        film plane  cells, film:substrate  area (Å²)  film's strains (%)
InP        (1 1 1)     (0 1 0)                       1:2       30.0  +2.37 -1.17
Al2O3      (0 0 0 1)   (0 1 0)                       2:3       58.6  +1.16 -2.33
Pt         (1 1 1)     (0 1 0)                       2:9       60.1  +2.48 -1.06
AlN        (0 0 0 1)   (0 1 0)                       2:7       58.3  +0.90 -2.58
MgO        (0 0 1)     (0 1 1)                       1:6       52.6  +2.96 +0.15
GaAs       (1 1 1)     (0 0 1)                       2:6       82.9  +1.73 -1.76
substrates that match: 9 of 29, the first 6 shown
```

```
S180: Pc, a b c 10.177 3.946 7.831, angles 90.0 100.0 90.0, from DFT
substrate  face        film plane  cells, film:substrate  area (Å²)  film's strains (%)
NaCl       (0 0 1)     (1 0 0)                       1:2       30.8  +0.25 -0.53
SrTiO3     (0 0 1)     (1 0 0)                       1:2       30.4  -0.48 -1.25
LiF        (0 0 1)     (1 0 0)                       1:4       31.6  +1.57 +0.78
KTaO3      (0 0 1)     (1 0 0)                       1:2       31.7  +1.69 +0.91
GaAs       (0 0 1)     (1 0 0)                       1:2       31.9  +2.02 +1.23
Ge         (0 0 1)     (1 0 0)                       1:2       32.0  +2.11 +1.32
substrates that match: 14 of 29, the first 6 shown
```

```
S326: P1, a b c 4.080 7.956 18.792, angles 82.5 86.9 89.9, from DFT
substrate  face        film plane  cells, film:substrate  area (Å²)  film's strains (%)
Ge         (0 0 1)     (0 0 1)                       1:2       32.0  +0.51 -2.01
GaAs       (0 0 1)     (0 0 1)                       1:2       31.9  +0.42 -2.10
KTaO3      (0 0 1)     (0 0 1)                       1:2       31.7  +0.10 -2.41
LiF        (0 0 1)     (0 0 1)                       1:4       31.6  -0.02 -2.53
MgAl2O4    (0 0 1)     (0 0 1)                       2:2       65.0  +1.37 -1.18
substrates that match: 5 of 29
```

```
S323: P1, a b c 4.061 7.940 18.786, angles 84.6 89.2 89.9, from DFT
substrate  face        film plane  cells, film:substrate  area (Å²)  film's strains (%)
Ge         (0 0 1)     (0 0 1)                       1:2       32.0  +0.71 -1.55
GaAs       (0 0 1)     (0 0 1)                       1:2       31.9  +0.63 -1.64
KTaO3      (0 0 1)     (0 0 1)                       1:2       31.7  +0.31 -1.95
LiF        (0 0 1)     (0 0 1)                       1:4       31.6  +0.18 -2.07
MgAl2O4    (0 0 1)     (0 0 1)                       2:2       65.0  +1.57 -0.72
InP        (0 0 1)     (0 1 -1)                      1:5       86.6  +2.60 -1.32
substrates that match: 6 of 29
```

```
S319: Pc, a b c 18.845 4.049 7.952, angles 90.0 96.6 90.0, from DFT
substrate  face        film plane  cells, film:substrate  area (Å²)  film's strains (%)
Ge         (0 0 1)     (1 0 0)                       1:2       32.0  +0.56 -1.25
GaAs       (0 0 1)     (1 0 0)                       1:2       31.9  +0.47 -1.33
KTaO3      (0 0 1)     (1 0 0)                       1:2       31.7  +0.15 -1.65
LiF        (0 0 1)     (1 0 0)                       1:4       31.6  +0.03 -1.77
MgAl2O4    (0 0 1)     (1 0 0)                       2:2       65.0  +1.41 -0.41
substrates that match: 7 of 29, the first 6 shown
```

```
S331: Cc, a b c 37.505 4.028 7.984, angles 90.0 90.6 90.0, from DFT
substrate  face        film plane  cells, film:substrate  area (Å²)  film's strains (%)
Ge         (0 0 1)     (1 0 0)                       1:2       32.0  +0.15 -0.75
GaAs       (0 0 1)     (1 0 0)                       1:2       31.9  +0.07 -0.83
KTaO3      (0 0 1)     (1 0 0)                       1:2       31.7  -0.25 -1.15
LiF        (0 0 1)     (1 0 0)                       1:4       31.6  -0.37 -1.27
NaCl       (0 0 1)     (1 0 0)                       1:2       30.8  -1.67 -2.55
MgAl2O4    (0 0 1)     (1 0 0)                       2:2       65.0  +1.01 +0.10
substrates that match: 7 of 29, the first 6 shown
```

Those substrates' conventional cells, in Å, as relaxed in r²SCAN+rVV10:
```
BaF2     Fm-3m     6.166 6.166 6.166
KCl      Fm-3m     6.230 6.230 6.230
TiO2     P4_2/mnm  4.583 4.583 2.951
Cu       Fm-3m     3.561 3.561 3.561
ZnO      P6_3mc    3.231 3.231 5.201
CaF2     Fm-3m     5.413 5.413 5.413
SrTiO3   Pm-3m     3.897 3.897 3.897
NaCl     Fm-3m     5.551 5.551 5.551
GaP      F-43m     5.439 5.439 5.439
Si       Fd-3m     5.434 5.434 5.434
LiF      Fm-3m     3.977 3.977 3.977
KTaO3    Pm-3m     3.982 3.982 3.982
NdGaO3   Pnma      5.504 7.711 5.429
GaAs     F-43m     5.649 5.649 5.649
InP      F-43m     5.887 5.887 5.887
Al2O3    R-3c      4.750 4.750 12.962
Pt       Fm-3m     3.929 3.929 3.929
AlN      P6_3mc    3.101 3.101 4.969
MgO      Fm-3m     4.187 4.187 4.187
Ge       Fd-3m     5.654 5.654 5.654
MgAl2O4  Fd-3m     8.064 8.064 8.064
```
